# Polymorphs under pressure: Ca9Ge4Kr5O27, polymorph S36

DFT here is VASP in r²SCAN+rVV10.

The nominal charges in Ca9Ge4Kr5O27 are Ca +2, Ge +4, Kr +4 and O -2.

## The polymorphs of Ca9Ge4Kr5O27 under pressure

Pressure favours the denser polymorph, since its free energy rises at a rate equal to its volume. All are counted from S36, which has the lowest free energy at 300 K among those calculated in DFT, though it need not have the lowest static energy. To first order, one that lies ΔF above it and differs in volume by ΔV overtakes it at P = −ΔF/ΔV, where one GPa times one Å³ is 6.2415 meV. The static energy ΔE gives a second estimate, without vibrations or the orderings' entropy.

No new runs are needed for this. A static energy is that of the polymorph's lowest state, as it was relaxed for the ranking in r²SCAN+rVV10 without a U and with spins started parallel, with no spin–orbit coupling, and a volume is the mean over its states by their shares at 300 K. Some moments ended opposed in S5 and S6. The free energies are those of the polymorphs' ranking, which adds the learned potential's harmonic vibrations and the orderings' entropy to DFT's energies. A relaxation settles a volume only roughly, so a ΔV within a chosen 0.5%, here 0.09 Å³/atom, is taken to leave the crossing unresolved.

| polymorph | volume (Å³/atom) | ΔV (Å³/atom) | ΔF at 300 K (meV/atom) | static ΔE (meV/atom) | crossing at 300 K (GPa) | static crossing (GPa) |
| --- | --- | --- | --- | --- | --- | --- |
| S36 | 17.942 | 0.000 | 0.00 | 0.00 | — | — |
| S5 | 18.137 | +0.195 | +1.55 | -0.10 | none | already lower |
| S66 | 18.639 | +0.697 | +1.82 | +2.97 | none | none |
| S3 | 18.212 | +0.270 | +2.09 | +0.21 | none | none |
| F1 | 17.999 | +0.057 | +3.26 | +0.49 | unresolved | unresolved |
| S18 | 18.730 | +0.788 | +3.67 | +3.27 | none | none |
| S48 | 19.131 | +1.189 | +4.01 | +5.04 | none | none |
| S2 | 18.606 | +0.664 | +4.25 | +2.19 | none | none |
| S8 | 18.372 | +0.430 | +4.28 | +1.70 | none | none |
| S4 | 18.234 | +0.292 | +4.44 | +2.12 | none | none |
| S9 | 18.511 | +0.569 | +4.54 | +2.83 | none | none |
| S53 | 19.609 | +1.667 | +4.84 | +6.00 | none | none |
| S6 | 18.609 | +0.667 | +5.40 | +2.35 | none | none |

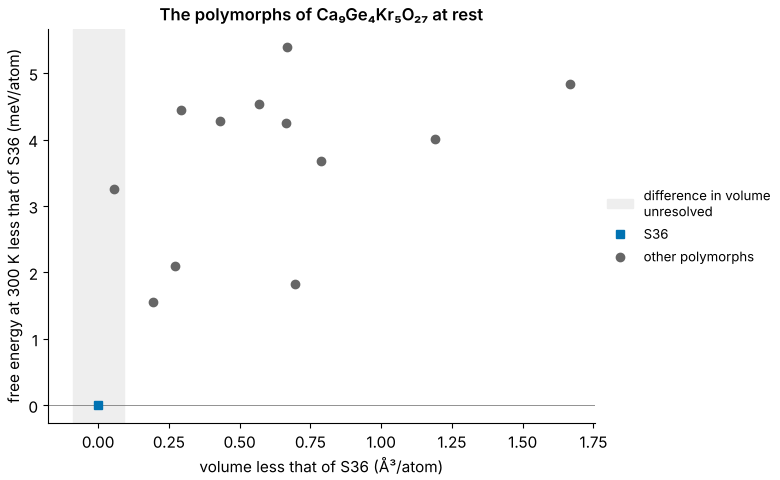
Each polymorph's free energy at 300 K against its static volume, both counted from those of S36. Pressure favours the points to the left.

First order neglects that two polymorphs may compress differently, so it holds only at a pressure that is small beside the bulk modulus. No polymorph that is more than 0.5% denser overtakes S36 at 300 K. Allowing for a volume that is up to 0.09 Å³/atom smaller than calculated, F1 might overtake S36 too.

### How far to trust it

The thermal terms are the learned potential's and harmonic, which is poor for a polymorph with soft modes, and nothing here measures their error. The volumes are static ones at rest, so thermal expansion is left out. Only polymorphs that were calculated in DFT are compared, so a denser one that is high at rest would be missed, and so would decomposition into other compounds. The first-order comparison has no U, whose effect on that order wasn't calculated.

## Warnings and later runs

These are from the report's output for this calculation, and apply here too.

warning: There is no bulk modulus for S36, so how far first order holds is unknown.
